# Field gradients at the nuclei: ThMn3Re2, polymorph F1

ThMn3Re2 is treated as an alloy, with no charges.

A nucleus with a spin above 1/2 isn't spherical, so its energy depends on its direction in the gradient of the electric field at its site. That gradient is a traceless tensor, zero at a cubic site, and comes mostly from the atom's own p and d electrons close to the nucleus. It is therefore a sensitive mark of how a site is bonded. Its principal values are ordered so that |Vxx| ≤ |Vyy| ≤ |Vzz|, and it is described by Vzz and the asymmetry η = |Vxx − Vyy|/|Vzz|. The sign of Vzz means little where η is near 1.

VASP finds the tensor from the all-electron density that the PAW method rebuilds inside each atom. The structures are held as they were relaxed in r²SCAN+rVV10, and the dispersion term, which hardly touches the density, is left out here. Each run is made in r²SCAN and again in LAK, a meta-GGA of another design, and the difference is the error bar. Each functional has its own zero of total energy, so the two energies can't be compared. The bar shows how far a value hangs on the functional, and leaves out the error of the structure, vibrations and spin–orbit coupling. Like atoms' values are averaged. A gradient under 0.005×10²¹ V/m² is within the numerical noise, and gets no η or coupling.

The coupling C_Q = eQVzz/h sets the levels of H = h C_Q [3Iz² − I(I + 1) + η(Ix² − Iy²)]/(4I(2I − 1)), whose transitions in no magnetic field are the lines of quadrupole resonance. Nuclear constants, which are inputs: ⁵⁵Mn, spin 5/2, Q = 330 mb; ¹⁸⁷Re, spin 5/2, Q = 1940 mb.

Ordering of polymorph F1: F1-1, C2/m, 36 atoms, standing for orderings with 100% of the polymorph's weight at 300 K.

Spins in F1-1 are collinear and opposed, the lowest order found in this cell; in Mn2Re are collinear and opposed, as relaxed, which need not be the lowest order. The atoms of F1-1 stay where they were relaxed in another spin order, and ± leaves out relaxing them again. No phase here has a Hubbard U.

They made up the lowest mixture of competing phases at 0 K in the learned potential of the structure search. DFT may favour another mixture, so a sample that split could hold other phases, with other spectra.

## ThMn3Re2, polymorph F1, ordering F1-1

Within 0.02 Å its space group is C2/m, and its cell of 36 atoms has these vectors in Å, which fix x, y and z: a₁ = (0.0000, 4.6879, 0.0000); a₂ = (-2.1066, 0.0000, 7.9306); a₃ = (15.5399, -2.3440, 0.0000). Each atom's number in VASP's tables for this cell (a supercell has its own), its site and its fractional coordinates are:

```
  1 Mn1   0.36162 0.52478 0.72324
  2 Mn1   0.63838 0.47522 0.27676
  3 Mn2   0.81978 0.97924 0.13299
  4 Mn3   0.56320 0.23352 0.12640
  5 Mn4   0.00000 0.50000 0.00000
  6 Mn2   0.31322 0.97924 0.13299
  7 Mn5   0.86525 0.38167 0.73049
  8 Mn6   0.68355 0.52319 0.87510
  9 Mn7   0.93575 0.26836 0.87149
 10 Mn6   0.19155 0.52319 0.87510
 11 Mn6   0.31645 0.47681 0.12490
 12 Mn7   0.06425 0.73164 0.12851
 13 Mn8   0.50000 0.00000 0.00000
 14 Mn6   0.80845 0.47681 0.12490
 15 Mn5   0.13475 0.61833 0.26951
 16 Mn2   0.18022 0.02076 0.86700
 17 Mn3   0.43680 0.76648 0.87360
 18 Mn2   0.68678 0.02076 0.86700
 19 Re1   0.39478 0.24619 0.78955
 20 Re2   0.48519 0.31493 0.97038
 21 Re3   0.63909 0.15628 0.27818
 22 Re4   0.72265 0.21964 0.44530
 23 Re2   0.51481 0.68507 0.02962
 24 Re5   0.10559 0.27277 0.21117
 25 Re4   0.27735 0.78036 0.55470
 26 Re5   0.89441 0.72723 0.78882
 27 Re6   0.98554 0.82227 0.97107
 28 Re3   0.36091 0.84373 0.72182
 29 Re6   0.01446 0.17773 0.02893
 30 Re1   0.60522 0.75381 0.21045
 31 Th1   0.28248 0.17619 0.56496
 32 Th2   0.20471 0.43472 0.40941
 33 Th2   0.79529 0.56529 0.59059
 34 Th3   0.16118 0.98288 0.32236
 35 Th1   0.71752 0.82381 0.43504
 36 Th3   0.83882 0.01712 0.67764
```

| Site | Atoms in the cell | Neighbours (within 1.2 times either atom's nearest, as they are or scaled by covalent radii, with no atom but hydrogen between; a cation among anions lists only those) |
| --- | --- | --- |
| Mn1 | 2 | 4 Re at 2.62–2.90 Å; 5 Mn at 2.63–2.65 Å; 3 Th at 3.19–3.26 Å |
| Mn2 | 4 | 5 Mn at 2.31–2.43 Å; 6 Re at 2.63–2.82 Å; 1 Th at 3.15 Å |
| Mn3 | 2 | 6 Mn at 2.31–2.65 Å; 6 Re at 2.59–2.76 Å |
| Mn4 | 1 | 6 Mn at 2.33–2.38 Å; 6 Re at 2.77–2.79 Å |
| Mn5 | 2 | 5 Mn at 2.54–2.64 Å; 3 Re at 2.75–2.85 Å; 2 Th at 2.89–2.95 Å; 2 Th at 3.57 Å |
| Mn6 | 4 | 7 Mn at 2.31–2.63 Å; 5 Re at 2.59–2.79 Å |
| Mn7 | 2 | 6 Mn at 2.32–2.59 Å; 5 Re at 2.65–2.77 Å; 1 Th at 3.18 Å |
| Mn8 | 1 | 6 Mn at 2.37–2.43 Å; 6 Re at 2.74 Å |
| Re1 | 2 | 9 Mn at 2.59–2.85 Å; 1 Re at 2.72 Å; 1 Re at 3.20 Å; 3 Th at 3.22–3.39 Å |
| Re2 | 2 | 12 Mn at 2.68–2.80 Å; 4 Re at 2.72–2.94 Å |
| Re3 | 2 | 3 Re at 2.51–2.83 Å; 4 Mn at 2.59–2.63 Å; 2 Th at 2.91 Å; 1 Re at 3.20 Å; 2 Th at 3.53 Å |
| Re4 | 2 | 1 Re at 2.51 Å; 8 Th at 3.07–3.32 Å |
| Re5 | 2 | 9 Mn at 2.67–2.90 Å; 3 Re at 2.74–2.83 Å; 2 Th at 3.03–3.28 Å |
| Re6 | 2 | 12 Mn at 2.73–2.82 Å; 4 Re at 2.74–2.85 Å |
| Th1 | 2 | 4 Re at 3.07–3.39 Å; 3 Mn at 3.26–3.57 Å; 8 Th at 3.38–3.90 Å |
| Th2 | 2 | 3 Mn at 2.95–3.19 Å; 4 Re at 3.03–3.14 Å; 2 Re at 3.53 Å; 6 Th at 3.60–3.90 Å |
| Th3 | 2 | 4 Mn at 2.89–3.18 Å; 7 Re at 2.91–3.32 Å; 4 Th at 3.38–3.70 Å |

The main run is in r²SCAN, on a 9×5×3 mesh of k-points. Its settings, its last cycles and its gradients are:

```
ENCUT = 600
LASPH = True
EDIFF = 7.2e-06
ISMEAR = 0
SIGMA = 0.1
ISPIN = 2
METAGGA = R2SCAN
LEFG = True
LHYPERFINE = True
NGYROMAG = 1 1 1

       N       E                     dE             d eps       ncg     rms          rms(c)
DAV:  34    -0.138355925134E+04   -0.14633E-04   -0.13532E-04 88335   0.843E-02    0.363E-02
DAV:  35    -0.138355925299E+04   -0.16553E-05   -0.91619E-05 64395   0.725E-02    0.260E-02
DAV:  36    -0.138355925724E+04   -0.42409E-05   -0.39773E-05 61410   0.524E-02
   1 F= -.13835593E+04 E0= -.13834805E+04  d E =-.157475E+00  mag=    -0.0476

Electric field gradients (V/A^2)
---------------------------------------------------------------------
 ion       V_xx      V_yy      V_zz      V_xy      V_xz      V_yz
---------------------------------------------------------------------
   1      28.627     2.707   -31.334     0.000    25.246    -0.000
   2      28.627     2.707   -31.334     0.000    25.246    -0.000
   3      19.620   -22.243     2.623     8.513    -4.271     7.473
   4      -1.250     3.291    -2.041     0.001    12.295     0.000
   5     -27.661     6.377    21.284     0.001    -8.116     0.000
   6      19.621   -22.245     2.624    -8.511    -4.271    -7.473
   7      26.669   -26.602    -0.067     0.001     0.727     0.000
   8      13.384   -22.814     9.430     3.212    -2.597     3.821
   9      12.751    -4.036    -8.715     0.000    16.105    -0.000
  10      13.384   -22.814     9.430    -3.209    -2.597    -3.820
  11      13.384   -22.814     9.430     3.212    -2.597     3.821
  12      12.751    -4.036    -8.715     0.000    16.105    -0.000
  13      -7.017     5.846     1.171     0.001    -4.968     0.000
  14      13.384   -22.814     9.430    -3.209    -2.597    -3.820
  15      26.669   -26.602    -0.067     0.001     0.727     0.000
  16      19.620   -22.243     2.623     8.513    -4.271     7.473
  17      -1.250     3.291    -2.041     0.001    12.295     0.000
  18      19.621   -22.245     2.624    -8.511    -4.271    -7.473
  19       1.757   -30.540    28.783     0.000    86.331     0.000
  20     -77.171    34.881    42.290     0.000   -19.909     0.000
  21    -158.720    86.129    72.591     0.000  -122.232    -0.000
  22       2.148    19.527   -21.675     0.000   -66.933    -0.000
  23     -77.171    34.881    42.290     0.000   -19.909     0.000
  24      69.747   -37.124   -32.622     0.000    17.136     0.000
  25       2.148    19.527   -21.675     0.000   -66.933    -0.000
  26      69.747   -37.124   -32.622     0.000    17.136     0.000
  27      -7.999    11.436    -3.437     0.000   -29.123    -0.000
  28    -158.720    86.129    72.591     0.000  -122.232    -0.000
  29      -7.999    11.436    -3.437     0.000   -29.123    -0.000
  30       1.757   -30.540    28.783     0.000    86.331     0.000
  31     -34.352   108.710   -74.359     0.000  -256.526    -0.000
  32     177.841  -142.477   -35.363     0.000   -76.655     0.000
  33     177.841  -142.477   -35.363     0.000   -76.655     0.000
  34     -12.792    52.987   -40.195    -0.000  -241.461    -0.000
  35     -34.352   108.710   -74.359     0.000  -256.526    -0.000
  36     -12.792    52.987   -40.195    -0.000  -241.461    -0.000
```

The run in LAK gave nothing, since it ran out of memory.

At Re3, atom 21 of the table, the tensor's principal values are 86.13, 125.21 and -211.34 V/Å². As 1 V/Å² is 10²⁰ V/m², Vzz = -21.134×10²¹ V/m², and η = |8.613 − (12.521)|/21.134 = 0.18. Its coupling is C_Q = eQVzz/h = 0.02418 × (1940) × (-21.134) = -991.378 MHz.

| Site | Atoms | Vzz (10²¹ V/m²) | η |
| --- | --- | --- | --- |
| Mn1 | 2 | -4.055 | 0.87 |
| Mn2 | 4 | -2.623 | 0.66 |
| Mn3 | 2 | -1.395 | 0.53 |
| Mn4 | 1 | -2.897 | 0.56 |
| Mn5 | 2 | +2.669 | 0.99 |
| Mn6 | 4 | -2.359 | 0.25 |
| Mn7 | 2 | +2.137 | 0.62 |
| Mn8 | 1 | -0.936 | 0.25 |
| Re1 | 2 | +10.265 | 0.40 |
| Re2 | 2 | -8.040 | 0.13 |
| Re3 | 2 | -21.134 | 0.18 |
| Re4 | 2 | -7.775 | 0.50 |
| Re5 | 2 | +7.254 | 0.02 |
| Re6 | 2 | -3.493 | 0.35 |
| Th1 | 2 | -31.166 | 0.30 |
| Th2 | 2 | +20.254 | 0.41 |
| Th3 | 2 | -26.834 | 0.61 |

| Site | Nucleus | C_Q (MHz) | Lines with no applied or hyperfine field (MHz) |
| --- | --- | --- | --- |
| Mn1 | ⁵⁵Mn | -32.4 | 7.8, 8.7 |
| Mn2 | ⁵⁵Mn | -20.93 | 4.36, 5.86 |
| Mn3 | ⁵⁵Mn | -11.13 | 2.11, 3.18 |
| Mn4 | ⁵⁵Mn | -23.12 | 4.49, 6.58 |
| Mn5 | ⁵⁵Mn | +21.30 | 5.61, 5.64 |
| Mn6 | ⁵⁵Mn | -18.82 | 3.01, 5.58 |
| Mn7 | ⁵⁵Mn | +17.05 | 3.47, 4.80 |
| Mn8 | ⁵⁵Mn | -7.47 | 1.19, 2.21 |
| Re1 | ¹⁸⁷Re | +481.5 | 84.1, 140.2 |
| Re2 | ¹⁸⁷Re | -377.2 | 57.6, 112.7 |
| Re3 | ¹⁸⁷Re | -991.4 | 154.2, 295.4 |
| Re4 | ¹⁸⁷Re | -364.7 | 67.8, 104.8 |
| Re5 | ¹⁸⁷Re | +340.3 | 51.1, 102.1 |
| Re6 | ¹⁸⁷Re | -163.9 | 27.6, 48.1 |

No fields are given, since they need both runs, each with a net moment, by which VASP divides its couplings.

## Mn2Re, a competing phase

Within 0.02 Å its space group is P63/mmc, and its cell of 12 atoms has these vectors in Å, which fix x, y and z: a₁ = (4.6630, 0.0000, 0.0000); a₂ = (-2.3315, 4.0383, 0.0000); a₃ = (0.0000, 0.0000, 7.6640). Each atom's number in VASP's tables for this cell (a supercell has its own), its site and its fractional coordinates are:

```
  1 Mn1   0.00000 0.00000 0.50000
  2 Mn2   0.17439 0.34878 0.75000
  3 Mn2   0.17439 0.82561 0.75000
  4 Mn2   0.65122 0.82561 0.75000
  5 Mn1   0.00000 0.00000 0.00000
  6 Mn2   0.34878 0.17439 0.25000
  7 Mn2   0.82561 0.17439 0.25000
  8 Mn2   0.82561 0.65122 0.25000
  9 Re1   0.66667 0.33333 0.56941
 10 Re1   0.66667 0.33333 0.93059
 11 Re1   0.33333 0.66667 0.06941
 12 Re1   0.33333 0.66667 0.43059
```

| Site | Atoms in the cell | Neighbours (within 1.2 times either atom's nearest, as they are or scaled by covalent radii, with no atom but hydrogen between; a cation among anions lists only those) |
| --- | --- | --- |
| Mn1 | 2 | 6 Mn at 2.38 Å; 6 Re at 2.74 Å |
| Mn2 | 6 | 6 Mn at 2.22–2.44 Å; 6 Re at 2.71–2.76 Å |
| Re1 | 4 | 12 Mn at 2.71–2.76 Å; 4 Re at 2.77–2.89 Å |

The main run is in r²SCAN, on a 10×10×6 mesh of k-points. Its settings, its last cycles and its gradients are:

```
ENCUT = 600
LASPH = True
EDIFF = 2.4e-06
ISMEAR = 0
SIGMA = 0.1
ISPIN = 2
METAGGA = R2SCAN
LEFG = True
LHYPERFINE = True
NGYROMAG = 1 1

       N       E                     dE             d eps       ncg     rms          rms(c)
DAV:  28    -0.347033729850E+03   -0.13188E-04   -0.99308E-05 29208   0.952E-02    0.490E-02
DAV:  29    -0.347033734308E+03   -0.44586E-05   -0.29330E-05 20112   0.536E-02    0.486E-02
DAV:  30    -0.347033734971E+03   -0.66226E-06   -0.13297E-05 17344   0.360E-02
   1 F= -.34703373E+03 E0= -.34700939E+03  d E =-.486922E-01  mag=     2.4761

Electric field gradients (V/A^2)
---------------------------------------------------------------------
 ion       V_xx      V_yy      V_zz      V_xy      V_xz      V_yz
---------------------------------------------------------------------
   1      14.050    14.057   -28.107     0.006     0.000     0.000
   2      10.702   -16.834     6.132     0.006     0.000     0.000
   3      -9.955     3.824     6.131    11.933     0.000     0.000
   4      -9.955     3.823     6.132   -11.921    -0.000     0.000
   5      14.050    14.057   -28.107     0.006     0.000     0.000
   6      -9.955     3.823     6.132   -11.921    -0.000     0.000
   7      -9.955     3.824     6.131    11.933     0.000     0.000
   8      10.702   -16.834     6.132     0.006     0.000     0.000
   9      29.022    29.025   -58.047     0.003     0.000     0.001
  10      29.022    29.025   -58.047     0.003     0.000     0.001
  11      29.022    29.025   -58.047     0.003     0.000     0.001
  12      29.022    29.025   -58.047     0.003     0.000     0.001
```

The run in LAK gave nothing, since the electrons didn't settle.

At Re1, atom 9 of the table, the tensor's principal values are 29.02, 29.03 and -58.05 V/Å². As 1 V/Å² is 10²⁰ V/m², Vzz = -5.805×10²¹ V/m², and η = |2.902 − (2.903)|/5.805 = 0.00. Its coupling is C_Q = eQVzz/h = 0.02418 × (1940) × (-5.805) = -272.293 MHz.

| Site | Atoms | Vzz (10²¹ V/m²) | η |
| --- | --- | --- | --- |
| Mn1 | 2 | -2.811 | 0.00 |
| Mn2 | 6 | -1.684 | 0.27 |
| Re1 | 4 | -5.805 | 0.00 |

| Site | Nucleus | C_Q (MHz) | Lines with no applied or hyperfine field (MHz) |
| --- | --- | --- | --- |
| Mn1 | ⁵⁵Mn | -22.43 | 3.36, 6.73 |
| Mn2 | ⁵⁵Mn | -13.44 | 2.17, 3.97 |
| Re1 | ¹⁸⁷Re | -272.3 | 40.8, 81.7 |

No fields are given, since they need both runs, each with a net moment, by which VASP divides its couplings.

## Pictures

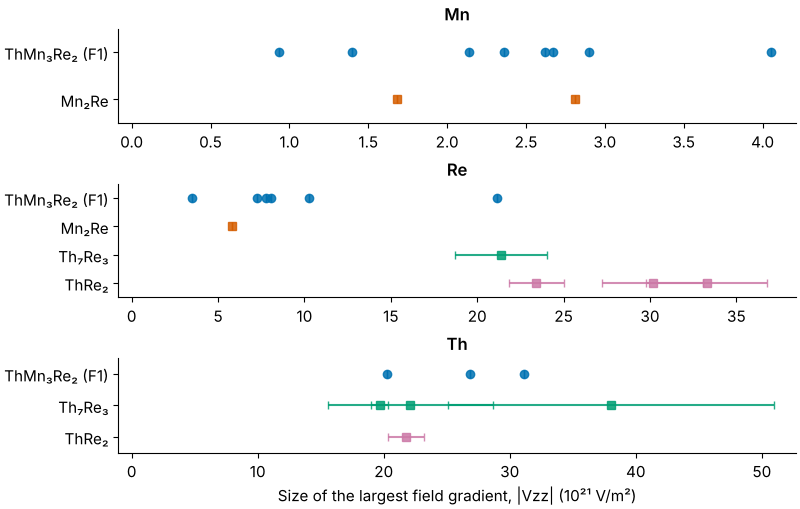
The size of the largest principal field gradient, |Vzz|, at each site of ThMn3Re2 (F1), as circles, and of its competing phases, as squares, in VASP's r²SCAN. A bar is the change to LAK. Each element has its own scale.

## Wall times

Each is the whole time from the start to the converged result. Like runs can differ several times over from one machine to another.

```
VASP, r²SCAN, field gradients and hyperfine couplings, ThMn3Re2 (F1-1), 36 atoms, 600 eV, 9×5×3 k-points: 114.3 min on 60 virtual CPU cores (AMD EPYC)
VASP, r²SCAN, field gradients and hyperfine couplings, ThMn3Re2 (F1-1), 36 atoms, 600 eV, 5×3×2 k-points: 173.0 min on 60 virtual CPU cores (AMD EPYC)
VASP, r²SCAN, field gradients and hyperfine couplings, Mn2Re, 12 atoms, 600 eV, 10×10×6 k-points: 19.4 min on 16 virtual CPU cores (AMD EPYC)
```

Further known sources of error: the PAW files or their frozen cores.
